# Permittivity and Born charges: Ba5Mg4Br18, polymorph S1

The nominal charges in Ba5Mg4Br18 are Ba +2, Mg +2 and Br -1.

## The electrons' response

A steady field polarises the electrons while the nuclei stay where they are. Density-functional perturbation theory gives that response, local fields included, here in r²SCAN in our DFT code, starting from a mesh of 3×3×2 k-points. The cell is the one that was relaxed for the vibrations, in r²SCAN+rVV10, and the axes are its Cartesian ones. The gap in this run is 4.86 eV.

It returned the following, as our script lays it out, with the sites numbered from 0 in the order Mg1, Mg2, Mg3, Mg4, Br1, Br2, Br3, Br4, Br5, Br6, Br7, Br8, Br9, Br10, Br11, Br12, Br13, Br14, Br15, Br16, Br17, Br18, Ba1, Ba2, Ba3, Ba4, Ba5.

```
  ε∞ (high-frequency dielectric tensor):
        3.276364     0.005725    -0.021267
        0.005725     3.259907     0.013638
       -0.021267     0.013638     3.289106
  Born effective charges Z* (e; rows j = field, columns β = displacement):
    site 0:
          2.029147    -0.025269     0.011816
          0.127269     2.158346     0.048135
         -0.134701    -0.042498     2.035137
    site 1:
          2.156578    -0.035914     0.069730
         -0.175168     2.103441     0.006633
         -0.054556     0.079611     2.057006
    site 2:
          2.316628    -0.085483    -0.116299
          0.157143     2.117238     0.163743
          0.049748     0.222884     2.401308
    site 3:
          2.089467     0.109614     0.032299
         -0.035442     2.068215     0.049592
         -0.149735     0.068348     2.087530
    site 4:
         -1.355937     0.269329     0.017773
          0.209652    -1.181623     0.031758
          0.006567     0.034985    -0.991359
    site 5:
         -1.395329     0.202950    -0.150405
          0.191914    -1.110649    -0.031295
         -0.157917    -0.028645    -1.106786
    site 6:
         -1.210569    -0.388871    -0.110321
         -0.427337    -1.152174     0.120680
         -0.148987     0.104324    -1.022728
    site 7:
         -1.253380    -0.077782    -0.141663
         -0.082453    -1.063991    -0.043265
         -0.106708    -0.050439    -1.347562
    site 8:
         -0.812692     0.122209     0.059124
          0.112159    -1.022008    -0.021033
          0.079111    -0.049949    -1.557006
    site 9:
         -1.080541    -0.010241    -0.015991
         -0.059181    -1.410061    -0.290808
         -0.037995    -0.235360    -1.322796
    site 10:
         -1.186007     0.136215     0.058315
          0.149468    -1.206167     0.101335
          0.083196     0.108620    -1.119766
    site 11:
         -0.951604    -0.082306     0.318848
         -0.061409    -1.515801    -0.149705
          0.334903    -0.109906    -1.386187
    site 12:
         -1.273529    -0.149086    -0.084690
         -0.137384    -1.148344    -0.050879
         -0.039594    -0.058762    -1.232478
    site 13:
         -1.411144    -0.257927     0.180900
         -0.220236    -0.825665     0.115119
          0.168328     0.098302    -1.386533
    site 14:
         -0.979281     0.047550     0.336251
          0.045036    -1.460128     0.080418
          0.305261     0.071926    -1.335037
    site 15:
         -1.385134     0.270345    -0.132659
          0.267325    -1.195500    -0.045037
         -0.113144    -0.030891    -1.071922
    site 16:
         -1.012053     0.069980     0.345651
          0.079062    -1.525965     0.112869
          0.330994     0.091684    -1.276700
    site 17:
         -1.170617     0.350155    -0.034014
          0.365192    -1.192645    -0.118063
          0.019603    -0.148659    -1.155981
    site 18:
         -1.374364    -0.273604    -0.168443
         -0.268232    -1.170972     0.068427
         -0.187177     0.057368    -1.077010
    site 19:
         -1.358266    -0.280064    -0.120279
         -0.254057    -1.188310     0.041376
         -0.108895     0.045317    -1.087513
    site 20:
         -1.268773     0.136113    -0.197341
          0.105042    -1.043583     0.027077
         -0.171677     0.031307    -1.402789
    site 21:
         -1.178976    -0.160136     0.284597
         -0.121530    -1.433175    -0.166560
          0.269337    -0.162554    -1.135294
    site 22:
          2.568961    -0.094982    -0.137509
         -0.005694     2.584402     0.084469
         -0.004139     0.070032     2.681281
    site 23:
          2.626500     0.131401    -0.012458
          0.030845     2.798752    -0.099150
         -0.035785    -0.135548     2.654997
    site 24:
          2.680058     0.074082    -0.077302
         -0.033460     2.673411    -0.113845
          0.015394    -0.161501     2.628004
    site 25:
          2.572862    -0.024126    -0.113629
          0.063436     2.772531     0.197765
         -0.105862     0.257123     2.581877
    site 26:
          2.617995     0.025848    -0.102300
         -0.021960     2.570424    -0.119758
         -0.105572    -0.127121     2.888303
  Z* charge neutrality: 0.00123184 e pre-enforcement
  ε∞ is read to err by 0.000926, Z* by 0.001741 e
```

This build chooses its own k-points for the field. Its relative estimates, times the values, put the error of ε∞ at 0.000926 and that of the charges at 0.00174 e.

The principal values of the electronic permittivity ε∞ are 3.247, 3.272 and 3.306, with a mean of 3.275. Their square roots, 1.802, 1.809 and 1.818, are the refractive indices well below the gap and above the vibrations.

## Born charges

A Born charge Z*(αβ) is the dipole along α that appears for each Å that the atom moves along β, which is also the force along β in a field along α. The charges have to sum to zero over the cell. Our DFT code's raw ones missed that by 0.0012 e, which it took off itself. The printed tensors come to the following in e, for one atom of each site:

| Site | Atoms | Mean | Principal values of the symmetric part |
| --- | --- | --- | --- |
| Mg1 | 1 | 2.074 | 1.96 2.08 2.18 |
| Mg2 | 1 | 2.106 | 2.00 2.08 2.24 |
| Mg3 | 1 | 2.278 | 2.01 2.32 2.50 |
| Mg4 | 1 | 2.082 | 1.98 2.12 2.15 |
| Br1 | 1 | -1.176 | -1.52 -1.04 -0.97 |
| Br2 | 1 | -1.204 | -1.53 -1.14 -0.94 |
| Br3 | 1 | -1.128 | -1.59 -1.11 -0.69 |
| Br4 | 1 | -1.222 | -1.45 -1.18 -1.03 |
| Br5 | 1 | -1.131 | -1.57 -1.07 -0.76 |
| Br6 | 1 | -1.271 | -1.64 -1.10 -1.08 |
| Br7 | 1 | -1.171 | -1.34 -1.21 -0.96 |
| Br8 | 1 | -1.285 | -1.63 -1.47 -0.76 |
| Br9 | 1 | -1.218 | -1.41 -1.19 -1.05 |
| Br10 | 1 | -1.208 | -1.65 -1.24 -0.74 |
| Br11 | 1 | -1.258 | -1.55 -1.45 -0.78 |
| Br12 | 1 | -1.218 | -1.59 -1.14 -0.93 |
| Br13 | 1 | -1.272 | -1.57 -1.48 -0.76 |
| Br14 | 1 | -1.173 | -1.56 -1.16 -0.80 |
| Br15 | 1 | -1.207 | -1.59 -1.17 -0.86 |
| Br16 | 1 | -1.211 | -1.56 -1.15 -0.93 |
| Br17 | 1 | -1.238 | -1.55 -1.18 -0.98 |
| Br18 | 1 | -1.249 | -1.51 -1.43 -0.80 |
| Ba1 | 1 | 2.612 | 2.53 2.55 2.76 |
| Ba2 | 1 | 2.693 | 2.58 2.61 2.89 |
| Ba3 | 1 | 2.660 | 2.51 2.67 2.80 |
| Ba4 | 1 | 2.642 | 2.38 2.62 2.93 |
| Ba5 | 1 | 2.692 | 2.52 2.60 2.96 |

The mean Born charges are +2.14 on Mg (nominally +2), -1.21 on Br (nominally -1) and +2.66 on Ba (nominally +2). A Born charge differs from the ion's own charge because electrons shift along the bonds as their lengths change. The nominal charges are only those assumed for the formula, and needn't be the ions' own.

## The lattice's part

In a slow field the ions move too, along the modes that were calculated for the vibrations at Γ. A mode with the mass-weighted eigenvector e has the dipole p(α) = Σ Z*(αβ) e(β)/√m, summed over the atoms, and adds 4π(e²/4πε₀) p(α) p(β)/(V ω²) to the permittivity, where e²/4πε₀ = 14.400 eV Å.

For the mode that adds most, at 46 cm⁻¹ (A), |p|² is 0.02478 e²/amu, ω² is 0.00765 eV/Å²/amu and V is 856.38 Å³. So it adds 4π × 14.400 × 0.02478/(856.38 × 0.00765) = 0.685 to the trace, or 0.228 to the mean. All the real modes that carry a dipole follow.

| cm⁻¹ | Symmetry | Dipole p (e/√amu) | Δε xx | yy | zz | yz | xz | xy | Mean |
| --- | --- | --- | --- | --- | --- | --- | --- | --- | --- |
| 26.6 | A | -0.0326 -0.0744 0.0184 | 0.086 | 0.449 | 0.027 | -0.111 | -0.049 | 0.197 | 0.187 |
| 31.2 | A | 0.0135 -0.0037 -0.0310 | 0.011 | 0.001 | 0.057 | 0.007 | -0.025 | -0.003 | 0.023 |
| 34.3 | A | -0.0149 -0.0450 0.0093 | 0.011 | 0.099 | 0.004 | -0.020 | -0.007 | 0.033 | 0.038 |
| 39.2 | A | 0.0698 0.0081 -0.0365 | 0.182 | 0.002 | 0.050 | -0.011 | -0.095 | 0.021 | 0.078 |
| 41.7 | A | -0.0174 -0.0012 -0.0969 | 0.010 | 0.000 | 0.310 | 0.004 | 0.055 | 0.001 | 0.107 |
| 45.6 | A | -0.1158 -0.0875 0.0610 | 0.370 | 0.212 | 0.103 | -0.147 | -0.195 | 0.280 | 0.228 |
| 47.4 | A | 0.1034 0.1187 -0.0217 | 0.274 | 0.361 | 0.012 | -0.066 | -0.057 | 0.314 | 0.216 |
| 48.4 | A | 0.0021 0.0255 0.0184 | 0.000 | 0.016 | 0.008 | 0.012 | 0.001 | 0.001 | 0.008 |
| 52.4 | A | -0.0236 0.0806 -0.0356 | 0.012 | 0.136 | 0.027 | -0.060 | 0.018 | -0.040 | 0.058 |
| 54.8 | A | -0.1468 0.0168 -0.0621 | 0.412 | 0.005 | 0.074 | -0.020 | 0.174 | -0.047 | 0.164 |
| 56.4 | A | -0.0037 0.0112 0.0621 | 0.000 | 0.002 | 0.070 | 0.013 | -0.004 | -0.001 | 0.024 |
| 56.8 | A | -0.0893 -0.0383 0.0357 | 0.142 | 0.026 | 0.023 | -0.024 | -0.057 | 0.061 | 0.064 |
| 58.9 | A | 0.0868 0.0260 -0.0889 | 0.125 | 0.011 | 0.131 | -0.038 | -0.128 | 0.037 | 0.089 |
| 60.9 | A | -0.0912 0.0207 -0.0447 | 0.129 | 0.007 | 0.031 | -0.014 | 0.063 | -0.029 | 0.056 |
| 63.4 | A | -0.0670 -0.0683 0.0546 | 0.064 | 0.067 | 0.043 | -0.053 | -0.052 | 0.066 | 0.058 |
| 64.7 | A | 0.1400 -0.0465 0.1660 | 0.269 | 0.030 | 0.378 | -0.106 | 0.319 | -0.089 | 0.226 |
| 67.0 | A | 0.0744 -0.0902 0.0363 | 0.071 | 0.104 | 0.017 | -0.042 | 0.035 | -0.086 | 0.064 |
| 67.8 | A | 0.0830 -0.0361 0.0061 | 0.086 | 0.016 | 0.000 | -0.003 | 0.006 | -0.037 | 0.034 |
| 69.8 | A | -0.0832 -0.0316 0.0647 | 0.082 | 0.012 | 0.049 | -0.024 | -0.063 | 0.031 | 0.048 |
| 72.2 | A | 0.0244 -0.0145 -0.0089 | 0.007 | 0.002 | 0.001 | 0.001 | -0.002 | -0.004 | 0.003 |
| 73.3 | A | -0.0256 0.0343 0.0883 | 0.007 | 0.013 | 0.083 | 0.032 | -0.024 | -0.009 | 0.034 |
| 74.9 | A | 0.1311 -0.0220 -0.1061 | 0.176 | 0.005 | 0.115 | 0.024 | -0.143 | -0.030 | 0.099 |
| 75.3 | A | 0.1796 -0.0387 -0.0104 | 0.327 | 0.015 | 0.001 | 0.004 | -0.019 | -0.070 | 0.114 |
| 79.7 | A | 0.0628 -0.0533 0.1422 | 0.036 | 0.026 | 0.183 | -0.069 | 0.081 | -0.030 | 0.081 |
| 81.3 | A | -0.0847 -0.0541 -0.0301 | 0.062 | 0.025 | 0.008 | 0.014 | 0.022 | 0.040 | 0.032 |
| 82.2 | A | -0.0049 0.0147 0.1274 | 0.000 | 0.002 | 0.138 | 0.016 | -0.005 | -0.001 | 0.047 |
| 83.9 | A | -0.0322 -0.0888 -0.0749 | 0.008 | 0.064 | 0.046 | 0.054 | 0.020 | 0.023 | 0.039 |
| 84.8 | A | 0.0678 -0.0708 0.0795 | 0.037 | 0.040 | 0.051 | -0.045 | 0.043 | -0.038 | 0.042 |
| 87.7 | A | -0.0166 -0.0917 -0.0126 | 0.002 | 0.063 | 0.001 | 0.009 | 0.002 | 0.011 | 0.022 |
| 88.3 | A | 0.0870 -0.0767 0.0555 | 0.056 | 0.043 | 0.023 | -0.031 | 0.036 | -0.049 | 0.041 |
| 89.8 | A | 0.0494 0.0226 -0.0134 | 0.017 | 0.004 | 0.001 | -0.002 | -0.005 | 0.008 | 0.007 |
| 90.3 | A | -0.1081 0.0407 -0.1353 | 0.082 | 0.012 | 0.129 | -0.039 | 0.103 | -0.031 | 0.074 |
| 92.4 | A | 0.1477 -0.1203 -0.1533 | 0.147 | 0.097 | 0.158 | 0.124 | -0.152 | -0.120 | 0.134 |
| 92.9 | A | -0.0220 -0.2395 -0.0298 | 0.003 | 0.381 | 0.006 | 0.047 | 0.004 | 0.035 | 0.130 |
| 94.7 | A | -0.1442 0.0779 0.0328 | 0.133 | 0.039 | 0.007 | 0.016 | -0.030 | -0.072 | 0.060 |
| 95.8 | A | -0.0420 0.0877 0.0234 | 0.011 | 0.048 | 0.003 | 0.013 | -0.006 | -0.023 | 0.021 |
| 96.8 | A | -0.0622 -0.0221 0.0690 | 0.024 | 0.003 | 0.029 | -0.009 | -0.026 | 0.008 | 0.019 |
| 97.9 | A | -0.0929 -0.0015 -0.0221 | 0.052 | 0.000 | 0.003 | 0.000 | 0.012 | 0.001 | 0.018 |
| 98.9 | A | 0.1019 0.1032 -0.1210 | 0.061 | 0.063 | 0.086 | -0.073 | -0.072 | 0.062 | 0.070 |
| 101.0 | A | -0.0556 -0.0355 -0.0627 | 0.017 | 0.007 | 0.022 | 0.013 | 0.020 | 0.011 | 0.016 |
| 103.2 | A | 0.1943 0.0874 -0.0126 | 0.204 | 0.041 | 0.001 | -0.006 | -0.013 | 0.092 | 0.082 |
| 104.8 | A | 0.0907 0.0644 0.0264 | 0.043 | 0.022 | 0.004 | 0.009 | 0.013 | 0.031 | 0.023 |
| 105.6 | A | -0.0110 0.1623 -0.0669 | 0.001 | 0.136 | 0.023 | -0.056 | 0.004 | -0.009 | 0.053 |
| 107.5 | A | -0.0110 0.0530 -0.0336 | 0.001 | 0.014 | 0.006 | -0.009 | 0.002 | -0.003 | 0.007 |
| 109.8 | A | -0.0321 -0.2420 -0.1690 | 0.005 | 0.279 | 0.136 | 0.195 | 0.026 | 0.037 | 0.140 |
| 110.0 | A | 0.0737 -0.0791 -0.1176 | 0.026 | 0.030 | 0.066 | 0.044 | -0.041 | -0.028 | 0.040 |
| 114.1 | A | -0.0594 0.0829 -0.1333 | 0.016 | 0.030 | 0.078 | -0.049 | 0.035 | -0.022 | 0.041 |
| 115.7 | A | 0.1761 0.0127 0.0404 | 0.133 | 0.001 | 0.007 | 0.002 | 0.031 | 0.010 | 0.047 |
| 118.9 | A | -0.0355 -0.0670 0.0159 | 0.005 | 0.018 | 0.001 | -0.004 | -0.002 | 0.010 | 0.008 |
| 122.2 | A | -0.1205 0.0084 -0.0946 | 0.056 | 0.000 | 0.034 | -0.003 | 0.044 | -0.004 | 0.030 |
| 122.6 | A | 0.0972 0.1327 -0.0560 | 0.036 | 0.067 | 0.012 | -0.028 | -0.021 | 0.049 | 0.038 |
| 123.5 | A | 0.0513 -0.1947 0.2511 | 0.010 | 0.143 | 0.238 | -0.184 | 0.049 | -0.038 | 0.130 |
| 123.7 | A | 0.1328 0.0707 -0.0981 | 0.066 | 0.019 | 0.036 | -0.026 | -0.049 | 0.035 | 0.040 |
| 126.6 | A | 0.0532 0.0407 0.1044 | 0.010 | 0.006 | 0.039 | 0.015 | 0.020 | 0.008 | 0.018 |
| 128.0 | A | -0.0100 0.0023 -0.0321 | 0.000 | 0.000 | 0.004 | 0.000 | 0.001 | 0.000 | 0.001 |
| 128.6 | A | -0.0767 0.0775 0.2069 | 0.020 | 0.021 | 0.149 | 0.056 | -0.055 | -0.021 | 0.063 |
| 129.3 | A | 0.0516 0.0042 0.0368 | 0.009 | 0.000 | 0.005 | 0.001 | 0.007 | 0.001 | 0.005 |
| 132.3 | A | 0.0631 -0.2211 -0.1214 | 0.013 | 0.161 | 0.048 | 0.088 | -0.025 | -0.046 | 0.074 |
| 134.1 | A | 0.2109 0.0953 -0.1861 | 0.142 | 0.029 | 0.111 | -0.057 | -0.126 | 0.064 | 0.094 |
| 135.3 | A | 0.0474 0.2516 0.0620 | 0.007 | 0.199 | 0.012 | 0.049 | 0.009 | 0.037 | 0.073 |
| 138.2 | A | 0.1063 -0.0503 0.0522 | 0.034 | 0.008 | 0.008 | -0.008 | 0.017 | -0.016 | 0.017 |
| 143.8 | A | -0.1000 0.1073 0.1078 | 0.028 | 0.032 | 0.032 | 0.032 | -0.030 | -0.030 | 0.031 |
| 144.9 | A | -0.0562 -0.0421 0.1472 | 0.009 | 0.005 | 0.059 | -0.017 | -0.023 | 0.006 | 0.024 |
| 146.7 | A | -0.0718 0.1225 0.1288 | 0.014 | 0.040 | 0.044 | 0.042 | -0.025 | -0.023 | 0.033 |
| 151.5 | A | 0.0231 0.0024 0.0224 | 0.001 | 0.000 | 0.001 | 0.000 | 0.001 | 0.000 | 0.001 |
| 165.5 | A | 0.0513 0.0739 0.0998 | 0.006 | 0.011 | 0.021 | 0.015 | 0.011 | 0.008 | 0.013 |
| 171.0 | A | 0.4759 0.0975 -0.0727 | 0.445 | 0.019 | 0.010 | -0.014 | -0.068 | 0.091 | 0.158 |
| 189.9 | A | -0.0706 0.2165 0.2171 | 0.008 | 0.075 | 0.075 | 0.075 | -0.024 | -0.024 | 0.053 |
| 204.4 | A | -0.5292 0.1333 0.1854 | 0.385 | 0.024 | 0.047 | 0.034 | -0.135 | -0.097 | 0.152 |
| 210.8 | A | -0.1288 -0.3991 0.1130 | 0.021 | 0.206 | 0.017 | -0.058 | -0.019 | 0.066 | 0.081 |
| 225.1 | A | 0.0514 -0.4236 -0.1736 | 0.003 | 0.204 | 0.034 | 0.083 | -0.010 | -0.025 | 0.080 |
| 237.1 | A | -0.3183 -0.1915 -0.3772 | 0.104 | 0.037 | 0.145 | 0.074 | 0.123 | 0.062 | 0.095 |
| 239.1 | A | -0.2643 0.3959 0.0655 | 0.070 | 0.158 | 0.004 | 0.026 | -0.017 | -0.105 | 0.077 |
| 255.9 | A | 0.1327 0.0357 0.5000 | 0.015 | 0.001 | 0.219 | 0.016 | 0.058 | 0.004 | 0.079 |
| 263.4 | A | -0.1171 0.3153 -0.1927 | 0.011 | 0.082 | 0.031 | -0.050 | 0.019 | -0.031 | 0.041 |
| 277.6 | A | 0.0153 -0.0248 0.4010 | 0.000 | 0.000 | 0.120 | -0.007 | 0.005 | 0.000 | 0.040 |
| 282.2 | A | -0.3480 -0.2363 0.0505 | 0.087 | 0.040 | 0.002 | -0.009 | -0.013 | 0.059 | 0.043 |
| 288.2 | A | -0.0025 -0.2290 0.3414 | 0.000 | 0.036 | 0.081 | -0.054 | -0.001 | 0.000 | 0.039 |

With ε∞, the static permittivity is:

```
 8.922   0.588  -0.450
 0.588   7.962  -0.377
-0.450  -0.377   7.758
```

Its principal values are 7.47, 7.77 and 9.40, with a mean of 8.21, of which the lattice gives 60%. It is the value at fixed cell shape, harmonic and at 0 K.

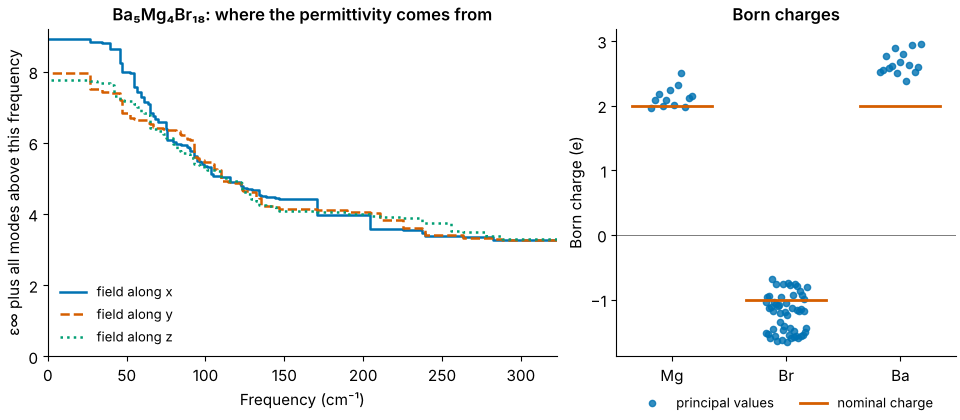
Left: the diagonal entries of the permittivity of polymorph S1 of Ba5Mg4Br18, as ε∞ plus what each real polar mode adds, summed from the highest mode down, so that they reach the static values at zero frequency. Right: the three principal values of the Born charge of each site, by element.

## Longitudinal modes

A long longitudinal wave of polarisation carries its own field, which stiffens it. For a wave along the unit vector q, the dynamical matrix gains 4π(e²/4πε₀) (q·p)(q·p)′/(V q·ε∞·q) between any two polar modes. The table has the polar modes' frequencies in cm⁻¹, in order, without that field and for waves along each axis. A row needn't be one mode throughout, since the field mixes them.

| No field | q along x | q along y | q along z |
| --- | --- | --- | --- |
| 26.6 | 26.8 | 27.3 | 26.7 |
| 31.2 | 31.2 | 31.2 | 31.3 |
| 34.3 | 34.3 | 34.5 | 34.3 |
| 39.2 | 39.5 | 39.2 | 39.3 |
| 41.7 | 41.8 | 41.7 | 42.4 |
| 45.6 | 46.1 | 45.9 | 45.9 |
| 47.4 | 48.2 | 48.2 | 47.4 |
| 48.4 | 48.4 | 48.8 | 48.4 |
| 52.4 | 52.4 | 53.0 | 52.5 |
| 54.8 | 55.6 | 54.8 | 55.0 |
| 56.4 | 56.4 | 56.4 | 56.6 |
| 56.8 | 57.3 | 56.9 | 56.9 |
| 58.9 | 59.3 | 58.9 | 59.3 |
| 60.9 | 61.3 | 60.9 | 61.0 |
| 63.4 | 63.5 | 63.6 | 63.4 |
| 64.7 | 65.6 | 64.8 | 66.2 |
| 67.0 | 67.2 | 67.4 | 67.2 |
| 67.8 | 68.3 | 68.0 | 67.8 |
| 69.8 | 70.3 | 69.9 | 70.1 |
| 72.2 | 72.2 | 72.2 | 72.2 |
| 73.3 | 73.4 | 73.4 | 73.6 |
| 74.9 | 75.0 | 74.9 | 75.3 |
| 75.3 | 77.8 | 75.4 | 75.5 |
| 79.7 | 80.0 | 79.8 | 80.4 |
| 81.3 | 81.8 | 81.4 | 81.3 |
| 82.2 | 82.2 | 82.2 | 83.0 |
| 83.9 | 84.0 | 84.1 | 84.2 |
| 84.8 | 85.1 | 85.0 | 85.4 |
| 87.7 | 87.7 | 87.9 | 87.7 |
| 88.3 | 88.6 | 88.5 | 88.4 |
| 89.8 | 89.9 | 89.8 | 89.8 |
| 90.3 | 90.7 | 90.3 | 90.9 |
| 92.4 | 92.9 | 92.5 | 92.9 |
| 92.9 | 93.2 | 94.4 | 93.9 |
| 94.7 | 95.5 | 95.3 | 94.8 |
| 95.8 | 96.0 | 96.6 | 95.8 |
| 96.8 | 97.0 | 97.0 | 97.1 |
| 97.9 | 98.2 | 97.9 | 97.9 |
| 98.9 | 99.7 | 99.6 | 99.8 |
| 101.0 | 101.1 | 101.1 | 101.3 |
| 103.2 | 104.4 | 103.4 | 103.2 |
| 104.8 | 105.6 | 104.9 | 104.8 |
| 105.6 | 106.7 | 106.4 | 105.7 |
| 107.5 | 107.6 | 107.6 | 107.6 |
| 109.8 | 109.8 | 110.0 | 109.9 |
| 110.0 | 110.4 | 112.8 | 111.4 |
| 114.1 | 114.2 | 114.9 | 114.9 |
| 115.7 | 117.3 | 115.7 | 115.8 |
| 118.9 | 119.0 | 119.1 | 118.9 |
| 122.2 | 122.4 | 122.2 | 122.3 |
| 122.6 | 122.9 | 122.8 | 122.6 |
| 123.5 | 123.5 | 123.7 | 123.7 |
| 123.7 | 125.3 | 125.6 | 125.5 |
| 126.6 | 126.8 | 126.7 | 127.0 |
| 128.0 | 128.0 | 128.0 | 128.0 |
| 128.6 | 128.9 | 128.9 | 129.3 |
| 129.3 | 129.6 | 129.3 | 130.8 |
| 132.3 | 132.4 | 133.3 | 132.9 |
| 134.1 | 135.2 | 134.3 | 135.2 |
| 135.3 | 136.5 | 138.1 | 137.7 |
| 138.2 | 139.5 | 141.2 | 139.3 |
| 143.8 | 144.3 | 144.6 | 144.1 |
| 144.9 | 145.2 | 145.3 | 145.9 |
| 146.7 | 147.1 | 149.6 | 150.6 |
| 151.5 | 151.5 | 151.5 | 151.7 |
| 165.5 | 165.5 | 165.8 | 166.1 |
| 171.0 | 179.6 | 171.4 | 171.3 |
| 189.9 | 190.1 | 191.4 | 191.8 |
| 204.4 | 210.3 | 204.7 | 205.6 |
| 210.8 | 217.8 | 214.7 | 211.3 |
| 225.1 | 225.3 | 230.1 | 225.8 |
| 237.1 | 238.2 | 237.5 | 239.0 |
| 239.1 | 247.6 | 249.2 | 240.8 |
| 255.9 | 257.3 | 256.0 | 261.3 |
| 263.4 | 264.3 | 269.2 | 266.4 |
| 277.6 | 277.6 | 277.6 | 281.9 |
| 282.2 | 288.2 | 284.4 | 283.0 |
| 288.2 | 289.2 | 293.3 | 299.4 |

The Lyddane–Sachs–Teller relation checks the bookkeeping: the product of the squared frequencies with the field, over that without it, has to equal ε(0)/ε∞ along q. Along x the product is 2.723, and 8.922/3.276 = 2.723. Along y the product is 2.442, and 7.962/3.260 = 2.442. Along z the product is 2.359, and 7.758/3.289 = 2.359.

Over all directions the highest polar vibration reaches 301 cm⁻¹, against 288 without the field.

## Error bars

The response was calculated again on the same structure in HSE06, from a mesh of 2×2×1, to see how much rests on the functional. That run printed:

```
  ε∞ (high-frequency dielectric tensor):
        3.207248     0.004870    -0.028026
        0.004870     3.209035     0.005345
       -0.028026     0.005345     3.233889
  Born effective charges Z* (e; rows j = field, columns β = displacement):
    site 0:
         2.04188   -0.02643    0.01050
         0.12563    2.16889    0.04792
        -0.13084   -0.04502    2.04776
    site 1:
         2.17717   -0.03590    0.07043
        -0.17607    2.11176    0.01342
        -0.05098    0.08346    2.06604
    site 2:
         2.33650   -0.08848   -0.11733
         0.15496    2.12769    0.16902
         0.05142    0.22920    2.41798
    site 3:
         2.10103    0.11100    0.02946
        -0.03330    2.07893    0.05410
        -0.14721    0.07482    2.10417
    site 4:
        -1.37165    0.27627    0.02222
         0.21623   -1.19169    0.03056
         0.00955    0.03284   -0.99520
    site 5:
        -1.40141    0.20311   -0.15341
         0.19562   -1.11112   -0.03407
        -0.16072   -0.02744   -1.11686
    site 6:
        -1.22297   -0.39585   -0.11426
        -0.43388   -1.15322    0.12183
        -0.15285    0.10566   -1.02459
    site 7:
        -1.26202   -0.07538   -0.14222
        -0.08265   -1.06744   -0.04571
        -0.10995   -0.05042   -1.35562
    site 8:
        -0.81342    0.12575    0.05864
         0.11283   -1.02473   -0.02256
         0.07897   -0.05106   -1.57181
    site 9:
        -1.08635   -0.00616   -0.01537
        -0.05745   -1.42108   -0.29541
        -0.03985   -0.23941   -1.33078
    site 10:
        -1.19058    0.13232    0.06377
         0.14685   -1.20891    0.10346
         0.08358    0.10790   -1.12256
    site 11:
        -0.95439   -0.08115    0.32239
        -0.06072   -1.53067   -0.15262
         0.33981   -0.11210   -1.39540
    site 12:
        -1.28020   -0.14446   -0.08443
        -0.13595   -1.14935   -0.05399
        -0.04156   -0.05970   -1.23968
    site 13:
        -1.41849   -0.26260    0.17840
        -0.22659   -0.82662    0.11588
         0.16290    0.09586   -1.38319
    site 14:
        -0.98387    0.04476    0.34065
         0.04734   -1.47358    0.08201
         0.30940    0.07146   -1.34297
    site 15:
        -1.38778    0.26892   -0.13327
         0.26924   -1.19464   -0.04589
        -0.11665   -0.03174   -1.08120
    site 16:
        -1.01634    0.06783    0.34994
         0.07974   -1.53739    0.11461
         0.33608    0.09266   -1.28821
    site 17:
        -1.16704    0.35190   -0.03462
         0.37149   -1.19902   -0.12235
         0.01768   -0.15057   -1.16454
    site 18:
        -1.37840   -0.27314   -0.17154
        -0.26924   -1.16895    0.06797
        -0.19109    0.05859   -1.08627
    site 19:
        -1.36275   -0.27989   -0.12263
        -0.25734   -1.18830    0.04315
        -0.11220    0.04539   -1.09819
    site 20:
        -1.27686    0.13410   -0.20184
         0.10477   -1.04408    0.03004
        -0.17979    0.03210   -1.41628
    site 21:
        -1.19048   -0.16026    0.28912
        -0.12330   -1.44672   -0.17047
         0.27628   -0.16281   -1.14118
    site 22:
         2.58020   -0.09574   -0.13723
        -0.00618    2.59594    0.08910
        -0.00474    0.07598    2.69900
    site 23:
         2.63637    0.13342   -0.01693
         0.03299    2.80597   -0.10164
        -0.03898   -0.14078    2.67658
    site 24:
         2.69025    0.07220   -0.07776
        -0.03290    2.68039   -0.11397
         0.01609   -0.16596    2.65013
    site 25:
         2.57982   -0.02188   -0.11713
         0.06225    2.78022    0.20192
        -0.10714    0.26089    2.60057
    site 26:
         2.62181    0.02571   -0.09555
        -0.02438    2.58773   -0.12632
        -0.09721   -0.12981    2.89229
  Z* charge neutrality: 1.118e-5 e pre-enforcement
```

Its mean ε∞ is 3.2167, and its Born charges differ from the first run's by at most 0.023 e. Our DFT code warns that this run's mesh is coarse for a field.

The mean of ε∞ is 3.28 ± 0.01. Worked out again, it changes by 0.001 with ε∞ raised by the program's estimate of its error. With the field's response in HSE06 instead it is 3.22, which the error bar leaves out.

The mean static permittivity is 8.21 ± 0.03. Worked out again, it changes by 0.025 with every frequency raised by 0.23%, as the tests moved the first frozen mode, with its noise added in quadrature; by 0.006 with the Born charges raised by the program's estimate of their error; by 0.001 with ε∞ raised by the program's estimate of its error. In quadrature those give 0.026. With the field's response in HSE06 instead it is 8.21, which the error bar leaves out.

The error bars are numerical, and rounded up. They leave out the functional's own error, which is usually the larger, and all effects of temperature.

```
Our DFT code, r²SCAN, ε∞ and the Born charges: 27 atoms (P1 at rest), 3×3×2 k-points, 500 eV, 5 s on one NVIDIA H100 GPU
Our DFT code, HSE06, ε∞ and the Born charges: 27 atoms (P1 at rest), 2×2×1 k-points, 500 eV, 18.1 min on 12 CPU threads (AMD EPYC 7R13 Processor)
```

## Limits

The static value is harmonic, at 0 K and fixed cell shape, and leaves out any conduction by ions or electrons.
